# Absorption with the atoms in motion: Ce3Sc5Al8O24, polymorph F1

The nominal charges in Ce3Sc5Al8O24 are Ce +3, Sc +3, Al +3 and O -2.

## Absorption with the atoms in motion, of Ce3Sc5Al8O24 in polymorph F1

Structure: S1 (P1), 40 atoms; these results are for that ordering alone
Spins: collinear, with opposed sublattices (Ce↑, Ce↑, Ce↓), held fully ordered at every temperature; U − J: Ce 4.3 eV, from the calculation of the Hubbard U

Displacing a supercell's atoms lets light drive transitions that the static crystal forbids, by momentum or by symmetry, and it shifts and smears the allowed ones. So the independent-particle spectrum of the main supercell of 80 atoms, from the calculation of the gap against temperature, is compared at rest and as displaced for 300 K. Each is VASP's, in r²SCAN+rVV10+U at the held density, on a 3×3×3 mesh of 14 distinct wave vectors, with Gaussians of 0.1 eV. It is used up to 5.55 eV, within which the empty bands cover every transition. The density comes from one wave vector and the mesh need not have the crystal's symmetry, so directions that should be alike can differ a little.

### At rest

The least gap on the mesh is 3.2851 eV. VASP printed these diagonal components:

```
  frequency dependent IMAGINARY DIELECTRIC FUNCTION (independent particle, no local field effects) density-density
     E(ev)      X         Y         Z
    2.000000    0.000000    0.000000    0.000000
    2.100000    0.000000    0.000000    0.000000
    2.200000    0.000000    0.000000    0.000000
    2.300000    0.000000    0.000000    0.000000
    2.400000    0.000000    0.000000    0.000000
    2.500000    0.000000    0.000000    0.000000
    2.600000    0.000000    0.000000    0.000000
    2.700000    0.000000    0.000000    0.000000
    2.800000    0.000000    0.000000    0.000000
    2.900000    0.000000    0.000000    0.000000
    3.000000    0.000001    0.000001    0.000000
    3.100000    0.000090    0.000088    0.000007
    3.200000    0.001751    0.001759    0.000150
    3.300000    0.005332    0.005540    0.001625
    3.400000    0.008281    0.008630    0.010568
    3.500000    0.010420    0.010144    0.013334
    3.600000    0.007360    0.005931    0.008907
    3.700000    0.007112    0.005641    0.008535
    3.800000    0.009413    0.003580    0.007375
    3.900000    0.015784    0.004317    0.016200
    4.000000    0.033729    0.006213    0.026171
    4.100000    0.055261    0.009742    0.032708
    4.200000    0.045631    0.009944    0.026921
    4.300000    0.035396    0.009849    0.016626
    4.400000    0.025029    0.012240    0.011149
    4.500000    0.024413    0.023582    0.011733
    4.600000    0.041058    0.043794    0.015612
    4.700000    0.063702    0.063828    0.033263
    4.800000    0.103389    0.085408    0.081485
    4.900000    0.165513    0.147871    0.154087
    5.000000    0.221889    0.262257    0.237236
    5.100000    0.286019    0.384271    0.305523
    5.200000    0.437345    0.523092    0.362617
    5.300000    0.696085    0.750089    0.510157
    5.400000    0.857569    0.791884    0.594348
    5.500000    0.874759    0.893497    0.653716
```

### At 300 K, pattern 2, forward

The least gap on the mesh is 2.9894 eV. VASP printed these diagonal components:

```
  frequency dependent IMAGINARY DIELECTRIC FUNCTION (independent particle, no local field effects) density-density
     E(ev)      X         Y         Z
    2.000000    0.000000    0.000000    0.000000
    2.100000    0.000000    0.000000    0.000000
    2.200000    0.000000    0.000000    0.000000
    2.300000    0.000000    0.000000    0.000000
    2.400000    0.000000    0.000000    0.000000
    2.500000    0.000000    0.000000    0.000000
    2.600000    0.000000    0.000000    0.000000
    2.700000    0.000000    0.000000    0.000000
    2.800000    0.000008    0.000007    0.000004
    2.900000    0.000182    0.000132    0.000195
    3.000000    0.001153    0.000430    0.002230
    3.100000    0.002659    0.000748    0.005715
    3.200000    0.003830    0.002567    0.006398
    3.300000    0.007633    0.005812    0.005721
    3.400000    0.009062    0.004613    0.006745
    3.500000    0.008986    0.004688    0.013616
    3.600000    0.007685    0.005977    0.017634
    3.700000    0.010002    0.005358    0.013288
    3.800000    0.017525    0.006904    0.021431
    3.900000    0.025111    0.012064    0.035428
    4.000000    0.026016    0.020810    0.037341
    4.100000    0.023072    0.028455    0.035420
    4.200000    0.023469    0.033565    0.035757
    4.300000    0.030498    0.032811    0.030823
    4.400000    0.041665    0.035853    0.035397
    4.500000    0.051770    0.043817    0.042742
    4.600000    0.057472    0.051988    0.071007
    4.700000    0.073475    0.063254    0.096838
    4.800000    0.115940    0.098109    0.123307
    4.900000    0.182732    0.187888    0.181667
    5.000000    0.248229    0.278743    0.290690
    5.100000    0.329548    0.331644    0.397916
    5.200000    0.443811    0.442376    0.489959
    5.300000    0.597913    0.633071    0.590763
    5.400000    0.771055    0.853100    0.791110
    5.500000    0.936037    1.136733    1.026244
```

### At 300 K, pattern 2, reversed

The least gap on the mesh is 2.1813 eV. VASP printed these diagonal components:

```
  frequency dependent IMAGINARY DIELECTRIC FUNCTION (independent particle, no local field effects) density-density
     E(ev)      X         Y         Z
    2.000000    0.000026    0.000022    0.000002
    2.100000    0.000431    0.000372    0.000028
    2.200000    0.002210    0.001965    0.000075
    2.300000    0.005400    0.004852    0.000095
    2.400000    0.003152    0.002841    0.000054
    2.500000    0.002972    0.003022    0.000088
    2.600000    0.003150    0.003947    0.000209
    2.700000    0.001537    0.001967    0.000383
    2.800000    0.000484    0.000917    0.001684
    2.900000    0.000726    0.001908    0.002669
    3.000000    0.001531    0.002961    0.002492
    3.100000    0.002521    0.002124    0.001646
    3.200000    0.003226    0.002207    0.002226
    3.300000    0.004621    0.003689    0.005851
    3.400000    0.007208    0.005868    0.009400
    3.500000    0.012259    0.009937    0.011378
    3.600000    0.012311    0.011650    0.010689
    3.700000    0.011590    0.007841    0.014689
    3.800000    0.015781    0.008358    0.021426
    3.900000    0.017546    0.009298    0.019730
    4.000000    0.015985    0.013914    0.016378
    4.100000    0.026525    0.031077    0.022900
    4.200000    0.046164    0.042729    0.035974
    4.300000    0.047287    0.037412    0.049546
    4.400000    0.095794    0.044837    0.070769
    4.500000    0.173347    0.139638    0.097771
    4.600000    0.250724    0.244496    0.117245
    4.700000    0.267784    0.217455    0.172072
    4.800000    0.275205    0.258057    0.257734
    4.900000    0.364488    0.367921    0.322167
    5.000000    0.480554    0.528076    0.378247
    5.100000    0.545547    0.681098    0.495666
    5.200000    0.611619    0.762708    0.593486
    5.300000    0.765295    0.840675    0.716631
    5.400000    0.894634    0.965353    0.850767
    5.500000    1.094065    1.161608    1.050212
```

### The onset and the weight

VASP's data file has the same curves more finely. Averaged over the three directions, over steps of 0.02 eV, and over each pair of arrangements, they are:

```
E (eV), at rest, pattern 2
2.06 0.0000 0.0001
2.08 0.0000 0.0001
2.10 0.0000 0.0001
2.12 0.0000 0.0002
2.14 0.0000 0.0003
2.16 0.0000 0.0004
2.18 0.0000 0.0005
2.20 0.0000 0.0007
2.22 0.0000 0.0009
2.24 0.0000 0.0012
2.26 0.0000 0.0014
2.28 0.0000 0.0016
2.30 0.0000 0.0017
2.32 0.0000 0.0017
2.34 0.0000 0.0016
2.36 0.0000 0.0014
2.38 0.0000 0.0012
2.40 0.0000 0.0010
2.42 0.0000 0.0009
2.44 0.0000 0.0008
2.46 0.0000 0.0008
2.48 0.0000 0.0009
2.50 0.0000 0.0010
2.52 0.0000 0.0011
2.54 0.0000 0.0012
2.56 0.0000 0.0012
2.58 0.0000 0.0012
2.60 0.0000 0.0012
2.62 0.0000 0.0011
2.64 0.0000 0.0010
2.66 0.0000 0.0009
2.68 0.0000 0.0008
2.70 0.0000 0.0006
2.72 0.0000 0.0005
2.74 0.0000 0.0005
2.76 0.0000 0.0004
2.78 0.0000 0.0005
2.80 0.0000 0.0005
2.82 0.0000 0.0006
2.84 0.0000 0.0007
2.86 0.0000 0.0008
2.88 0.0000 0.0009
2.90 0.0000 0.0010
2.92 0.0000 0.0011
2.94 0.0000 0.0012
2.96 0.0000 0.0014
2.98 0.0000 0.0016
3.00 0.0000 0.0018
3.02 0.0000 0.0020
3.04 0.0000 0.0022
3.06 0.0000 0.0023
3.08 0.0000 0.0024
3.10 0.0001 0.0026
3.12 0.0001 0.0027
3.14 0.0003 0.0028
3.16 0.0005 0.0029
3.18 0.0008 0.0031
3.20 0.0012 0.0034
3.22 0.0017 0.0038
3.24 0.0024 0.0042
3.26 0.0030 0.0046
3.28 0.0036 0.0051
3.30 0.0042 0.0055
3.32 0.0048 0.0059
3.34 0.0055 0.0062
3.36 0.0065 0.0065
3.38 0.0078 0.0068
3.40 0.0092 0.0072
3.42 0.0105 0.0076
3.44 0.0116 0.0082
3.46 0.0121 0.0089
3.48 0.0120 0.0095
3.50 0.0113 0.0101
3.52 0.0102 0.0106
3.54 0.0091 0.0110
3.56 0.0082 0.0111
3.58 0.0076 0.0111
3.60 0.0074 0.0110
3.62 0.0075 0.0107
3.64 0.0076 0.0105
3.66 0.0076 0.0103
3.68 0.0074 0.0103
3.70 0.0071 0.0105
3.72 0.0067 0.0109
3.74 0.0064 0.0117
3.76 0.0062 0.0127
3.78 0.0064 0.0139
3.80 0.0068 0.0152
3.82 0.0075 0.0165
3.84 0.0084 0.0176
3.86 0.0095 0.0185
3.88 0.0107 0.0193
3.90 0.0121 0.0199
3.92 0.0137 0.0203
3.94 0.0154 0.0207
3.96 0.0174 0.0210
3.98 0.0196 0.0213
4.00 0.0220 0.0218
4.02 0.0246 0.0224
4.04 0.0272 0.0233
4.06 0.0296 0.0245
4.08 0.0314 0.0261
4.10 0.0325 0.0279
4.12 0.0328 0.0299
4.14 0.0321 0.0319
4.16 0.0309 0.0337
4.18 0.0293 0.0352
4.20 0.0275 0.0363
4.22 0.0258 0.0368
4.24 0.0243 0.0371
4.26 0.0230 0.0372
4.28 0.0218 0.0374
4.30 0.0206 0.0381
4.32 0.0195 0.0394
4.34 0.0184 0.0417
4.36 0.0174 0.0449
4.38 0.0167 0.0490
4.40 0.0161 0.0541
4.42 0.0160 0.0600
4.44 0.0163 0.0668
4.46 0.0171 0.0743
4.48 0.0183 0.0826
4.50 0.0199 0.0915
4.52 0.0220 0.1008
4.54 0.0244 0.1099
4.56 0.0271 0.1185
4.58 0.0302 0.1260
4.60 0.0335 0.1321
4.62 0.0371 0.1368
4.64 0.0408 0.1402
4.66 0.0448 0.1430
4.68 0.0490 0.1455
4.70 0.0536 0.1486
4.72 0.0588 0.1528
4.74 0.0648 0.1586
4.76 0.0720 0.1665
4.78 0.0804 0.1763
4.80 0.0902 0.1882
4.82 0.1013 0.2016
4.84 0.1136 0.2166
4.86 0.1269 0.2327
4.88 0.1410 0.2498
4.90 0.1559 0.2679
4.92 0.1715 0.2867
4.94 0.1878 0.3062
4.96 0.2049 0.3264
4.98 0.2225 0.3468
5.00 0.2405 0.3674
5.02 0.2585 0.3879
5.04 0.2761 0.4078
5.06 0.2931 0.4271
5.08 0.3094 0.4457
5.10 0.3253 0.4635
5.12 0.3416 0.4810
5.14 0.3597 0.4986
5.16 0.3814 0.5169
5.18 0.4083 0.5363
5.20 0.4414 0.5575
5.22 0.4806 0.5805
5.24 0.5243 0.6054
5.26 0.5697 0.6323
5.28 0.6131 0.6609
5.30 0.6517 0.6908
5.32 0.6832 0.7218
5.34 0.7074 0.7537
5.36 0.7249 0.7863
5.38 0.7377 0.8197
5.40 0.7479 0.8545
5.42 0.7573 0.8912
5.44 0.7673 0.9306
5.46 0.7789 0.9732
5.48 0.7922 1.0190
5.50 0.8074 1.0676
5.52 0.8245 1.1183
```

Each is summed from zero, a row standing for 0.01 eV on either side, and the table gives the photon energy by which the area reaches each value. Areas are used since the mesh leaves spikes in the curve itself.

| Area under ε₂ from zero (eV) | Reached at rest by (eV) | At 300 K, pattern 2 (eV) | Shift (meV) |
| --- | --- | --- | --- |
| 0.01 | 4.108 | 3.974 | −134 |
| 0.03 | 4.769 | 4.483 | −286 |
| 0.1 | 5.121 | 4.915 | −206 |
| 0.3 | 5.458 | 5.325 | −133 |

The area in each window, in eV, shows how the motion changes the absorption there.

| Window (eV) | At rest | At 300 K |
| --- | --- | --- |
| 2.0 to 2.5 | 0.0000 | 0.0004 |
| 2.5 to 3.0 | 0.0000 | 0.0005 |
| 3.0 to 3.5 | 0.0021 | 0.0024 |
| 3.5 to 4.0 | 0.0049 | 0.0073 |
| 4.0 to 4.5 | 0.0118 | 0.0209 |
| 4.5 to 5.0 | 0.0457 | 0.0962 |
| 5.0 to 5.5 | 0.2691 | 0.3272 |

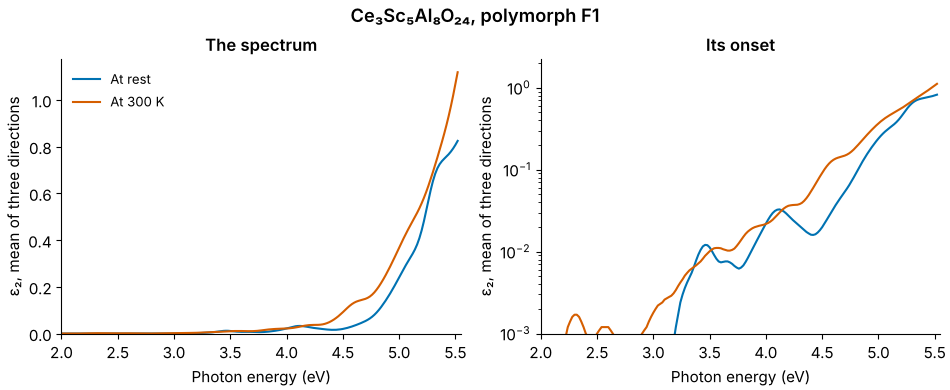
The imaginary part of the permittivity in a supercell of 80 atoms, at rest and displaced as at 300 K, on a linear and a logarithmic scale. Both curves have the same Gaussian smearing of 0.1 eV.

### Limits

The mesh's least gap at rest is 3.29 eV, against 3.29 eV at the wave vectors where the gap's shift is followed. A mesh this coarse can leave false peaks in either curve, and no finer one was tried.

The smallest areas can follow the smearing's tail and each arrangement's outermost levels, whose least gaps on the mesh are 2.99 and 2.18 eV. Those depend on the supercell's size, so these shifts aren't the gap's.

Electrons and holes don't interact, the gap is that of r²SCAN+rVV10+U, and spin–orbit coupling, thermal expansion and polar waves longer than the supercell are left out.

Only one pair of arrangements was calculated, so there are no error bars.

The displacements are those of PET-MAD's harmonic phonons, and DFT's restoring work on them is 1.15 times the harmonic one.

### Wall time and hardware

VASP, r²SCAN+rVV10+U with spin, self-consistent density and optical spectrum of a supercell of 80 atoms: a median of 111 min of wall time each (111 to 147 over 5 runs, to the nearest minute), on 60 virtual x86-64 CPUs of shared hosts, with one rank on each or on every other one
